# The search for the structures of TbNd2Zr3

TbNd2Zr3 is treated as an alloy, with no charges. A search relaxed 41156 starts, in cells of up to 60 atoms, and found 4710 distinct states, numbered from the lowest. These energies come from a learned interatomic potential, not from DFT, and are for static structures at zero pressure. They are in meV per atom above the lowest state. A structure is given by its space group, its conventional cell in Å and degrees, and one atom of each site, with its Wyckoff position and fractional coordinates. Wave vectors and meshes refer to the primitive cell that was calculated, which isn't always the one printed. An atom's neighbours are those within 1.2 times the distance of its nearest, with each distance scaled by the two atoms' covalent radii, and any within the sum of those radii.

## The course of the search

Of the states, 57 lie within 5 meV/atom of the lowest, 229 within 10, 1368 within 25, 3213 within 50 and 4607 within 100. After the first search, 3 more lineages each began from starts of their own, and then all were merged. Before the merger the first search ended at +5.2 meV/atom, and the others at +2.6, +15.6 and +16.6. No start reached the lowest state directly: it came from changing or reordering another, so a lower state may well exist. Within 50 meV/atom of it, starts reached 3204 states, 2551 of them only once and 118 twice. By the Chao1 estimate about 27332 more in that range were missed.

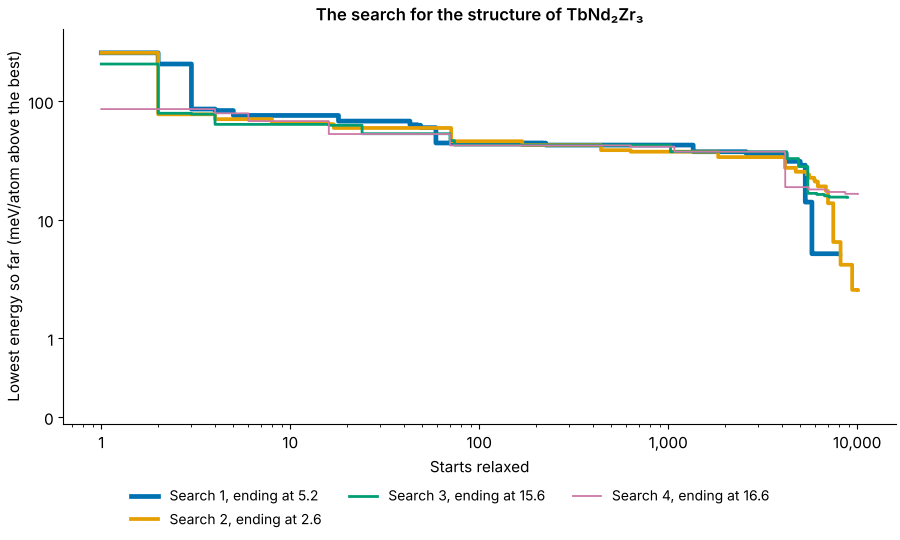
The lowest energy against the number of starts in 4 independent searches, which ended at 5.2, 2.6, 15.6 and 16.6 meV/atom above the lowest state. They were then merged, and 3,960 more starts, not shown, found nothing lower. The energy axis is linear up to 1 meV/atom and logarithmic above.

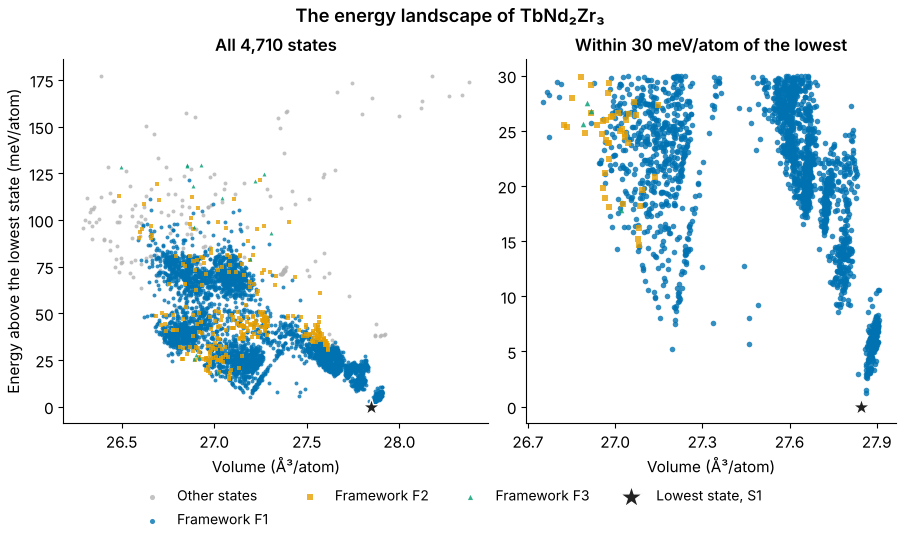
The energy and volume of the 4,710 states that the search relaxed fully, of which 1,963 lie within 30 meV/atom of the lowest. The lowest, S1, has space group Pbcm and 27.85 Å³/atom. Only the lower starts were followed to the end, so high states are under-counted. A framework's colour marks any state that loosely matches its geometry, in a cell of any size.

## The low-lying structures

S1, with 24 atoms in the cell that was calculated:
Pbcm; a 23.522, b 5.472, c 5.192, α 90.0, β 90.0, γ 90.0
Tb 4d 0.750 0.967 0.250
Nd 4d 0.551 0.999 0.250
Nd 4d 0.651 0.492 0.250
Zr 4d 0.034 0.576 0.750
Zr 4d 0.831 0.074 0.750
Zr 4d 0.103 0.078 0.750
Tb has 11 neighbours at 3.15–3.70 Å; Nd has 12 neighbours at 3.50–3.84 Å; Zr has 11 or 12 neighbours at 3.12–3.52 Å.
Volume 27.85 Å³/atom. Energy 0.0 meV/atom.

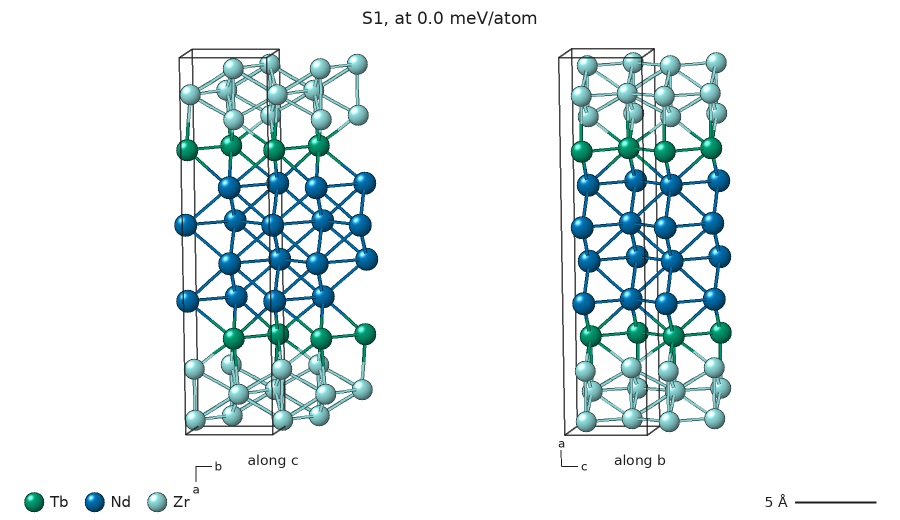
S1, at 0.0 meV/atom, seen along c (left) and along b (right), with its conventional cell outlined.

S2, with 48 atoms in the cell that was calculated:
P1; a 7.542, b 7.542, c 23.547, α 90.0, β 90.0, γ 87.0
Tb 0.891 0.391 0.064
Tb 0.358 0.358 0.065
Tb 0.141 0.639 0.564
Tb 0.392 0.891 0.065
Tb 0.630 0.130 0.967
Tb 0.609 0.609 0.563
Tb 0.859 0.858 0.064
Tb 0.640 0.140 0.564
Nd 0.125 0.626 0.765
Nd 0.130 0.629 0.965
Nd 0.377 0.373 0.866
Nd 0.110 0.109 0.566
Nd 0.877 0.381 0.664
Nd 0.125 0.125 0.765
Nd 0.122 0.121 0.966
Nd 0.874 0.373 0.866
Nd 0.374 0.375 0.665
Nd 0.627 0.125 0.764
Nd 0.874 0.877 0.866
Nd 0.381 0.876 0.664
Nd 0.626 0.625 0.765
Nd 0.621 0.621 0.966
Nd 0.378 0.878 0.866
Nd 0.870 0.869 0.664
Zr 0.162 0.662 0.146
Zr 0.914 0.413 0.210
Zr 0.338 0.337 0.482
Zr 0.164 0.663 0.417
Zr 0.087 0.087 0.279
Zr 0.912 0.412 0.348
Zr 0.088 0.088 0.145
Zr 0.336 0.335 0.210
Zr 0.912 0.411 0.482
Zr 0.086 0.086 0.417
Zr 0.163 0.662 0.280
Zr 0.337 0.337 0.348
Zr 0.662 0.162 0.145
Zr 0.414 0.913 0.210
Zr 0.838 0.837 0.482
Zr 0.664 0.163 0.417
Zr 0.587 0.587 0.280
Zr 0.413 0.912 0.348
Zr 0.588 0.587 0.145
Zr 0.836 0.836 0.210
Zr 0.412 0.911 0.482
Zr 0.586 0.585 0.417
Zr 0.663 0.162 0.279
Zr 0.837 0.837 0.348
Tb has 11 or 12 neighbours at 3.15–4.02 Å (uncounted ones from 4.03); Nd has 11 or 12 neighbours at 3.18–3.86 Å; Zr has 11 or 12 neighbours at 3.11–3.57 Å.
Volume 27.86 Å³/atom. Energy +1.2 meV/atom.

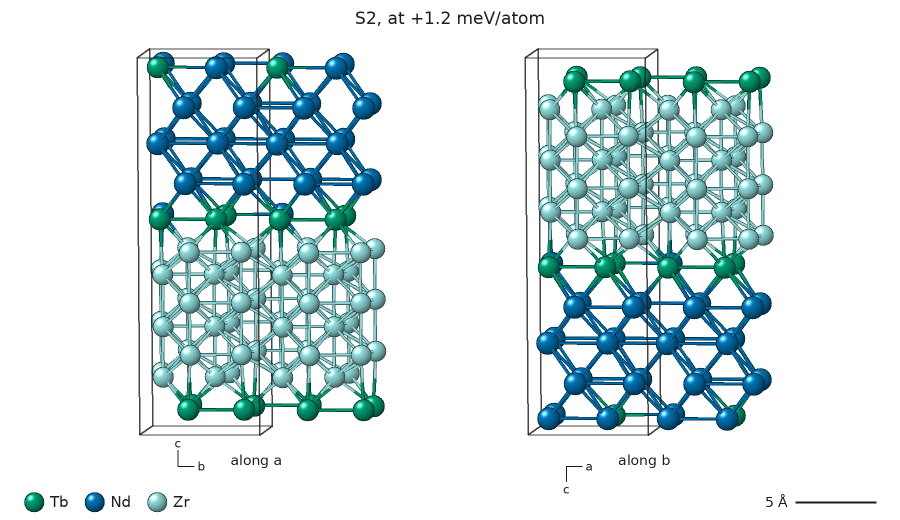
S2, at +1.2 meV/atom, seen along a (left) and along b (right), with its conventional cell outlined.

S3, with 48 atoms in the cell that was calculated:
P1; a 7.541, b 7.541, c 23.547, α 90.0, β 90.0, γ 87.0
Tb 0.359 0.858 0.185
Tb 0.610 0.109 0.686
Tb 0.891 0.890 0.185
Tb 0.642 0.642 0.686
Tb 0.109 0.609 0.686
Tb 0.389 0.390 0.186
Tb 0.132 0.126 0.284
Tb 0.142 0.141 0.686
Nd 0.626 0.625 0.486
Nd 0.372 0.871 0.587
Nd 0.877 0.879 0.385
Nd 0.621 0.119 0.285
Nd 0.625 0.125 0.487
Nd 0.880 0.879 0.587
Nd 0.374 0.877 0.386
Nd 0.627 0.631 0.286
Nd 0.126 0.126 0.487
Nd 0.858 0.360 0.187
Nd 0.872 0.372 0.587
Nd 0.375 0.373 0.385
Nd 0.124 0.624 0.286
Nd 0.125 0.625 0.486
Nd 0.380 0.380 0.587
Nd 0.877 0.373 0.385
Zr 0.587 0.087 0.970
Zr 0.337 0.837 0.901
Zr 0.586 0.086 0.832
Zr 0.336 0.836 0.039
Zr 0.661 0.662 0.104
Zr 0.912 0.912 0.767
Zr 0.662 0.663 0.970
Zr 0.913 0.913 0.902
Zr 0.664 0.664 0.832
Zr 0.914 0.913 0.039
Zr 0.587 0.088 0.104
Zr 0.339 0.838 0.767
Zr 0.087 0.587 0.970
Zr 0.838 0.337 0.901
Zr 0.086 0.586 0.832
Zr 0.836 0.336 0.038
Zr 0.162 0.161 0.104
Zr 0.412 0.412 0.767
Zr 0.163 0.162 0.970
Zr 0.413 0.412 0.902
Zr 0.164 0.164 0.832
Zr 0.414 0.413 0.039
Zr 0.088 0.587 0.104
Zr 0.839 0.338 0.767
Tb has 11 or 12 neighbours at 3.15–4.02 Å (uncounted ones from 4.03); Nd has 11 or 12 neighbours at 3.18–3.86 Å; Zr has 11 or 12 neighbours at 3.11–3.56 Å.
Volume 27.86 Å³/atom. Energy +1.5 meV/atom.

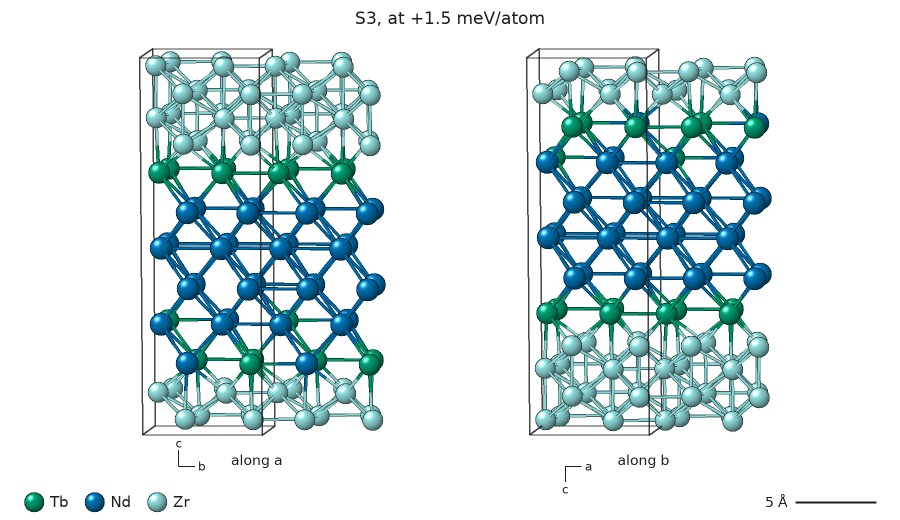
S3, at +1.5 meV/atom, seen along a (left) and along b (right), with its conventional cell outlined.

S4, with 24 atoms in the cell that was calculated:
Pm; a 5.468, b 5.194, c 23.550, α 90.0, β 90.1, γ 90.0
Tb 1a 0.716 0.000 0.186
Tb 1a 0.221 0.000 0.685
Tb 1a 0.239 0.000 0.088
Tb 1b 0.283 0.500 0.186
Nd 1b 0.249 0.500 0.988
Nd 1b 0.749 0.500 0.887
Nd 1b 0.254 0.500 0.787
Nd 1b 0.757 0.500 0.087
Nd 1a 0.747 0.000 0.988
Nd 1a 0.248 0.000 0.887
Nd 1a 0.743 0.000 0.787
Nd 1b 0.781 0.500 0.687
Zr 1a 0.675 0.000 0.469
Zr 1b 0.824 0.500 0.266
Zr 1b 0.829 0.500 0.538
Zr 1a 0.175 0.000 0.401
Zr 1b 0.328 0.500 0.331
Zr 1b 0.325 0.500 0.603
Zr 1b 0.326 0.500 0.469
Zr 1a 0.175 0.000 0.266
Zr 1a 0.174 0.000 0.538
Zr 1b 0.826 0.500 0.401
Zr 1a 0.672 0.000 0.331
Zr 1a 0.678 0.000 0.603
Tb has 11 to 13 neighbours at 3.15–4.01 Å (uncounted ones from 4.04); Nd has 11 or 12 neighbours at 3.17–3.84 Å; Zr has 11 or 12 neighbours at 3.11–3.57 Å.
Volume 27.87 Å³/atom. Energy +2.6 meV/atom.

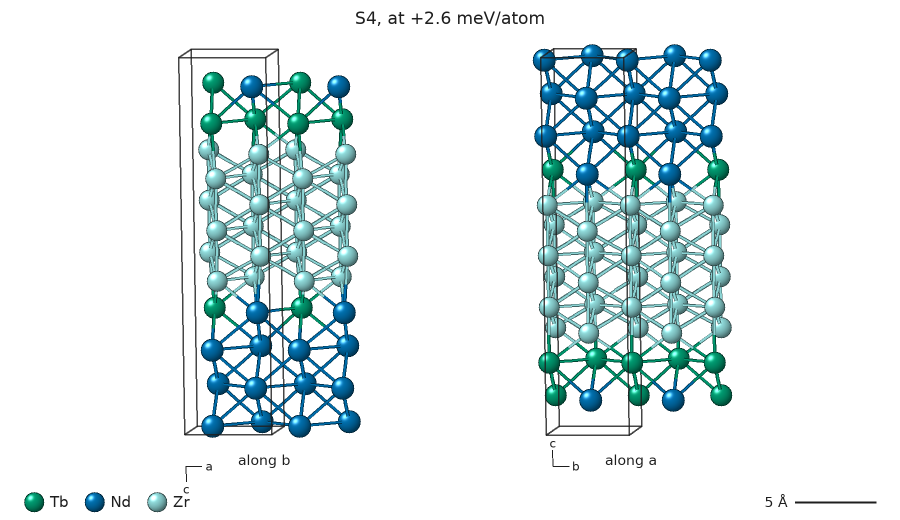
S4, at +2.6 meV/atom, seen along b (left) and along a (right), with its conventional cell outlined.

S5, with 48 atoms in the cell that was calculated:
Pm; a 10.935, b 5.193, c 24.173, α 90.0, β 103.0, γ 90.0
Tb 1a 0.770 0.000 0.314
Tb 1a 0.977 0.000 0.215
Tb 1b 0.041 0.500 0.814
Tb 1b 0.042 0.500 0.314
Tb 1a 0.767 0.000 0.814
Tb 1a 0.260 0.000 0.315
Tb 1a 0.577 0.000 0.912
Tb 1b 0.549 0.500 0.814
Nd 1b 0.629 0.500 0.013
Nd 1b 0.931 0.500 0.115
Nd 1b 0.734 0.500 0.214
Nd 1b 0.335 0.500 0.913
Nd 1a 0.261 0.000 0.815
Nd 1a 0.878 0.000 0.014
Nd 1a 0.680 0.000 0.115
Nd 1a 0.076 0.000 0.914
Nd 1b 0.131 0.500 0.014
Nd 1b 0.429 0.500 0.114
Nd 1b 0.232 0.500 0.215
Nd 1b 0.832 0.500 0.914
Nd 1a 0.381 0.000 0.014
Nd 1a 0.180 0.000 0.115
Nd 1a 0.476 0.000 0.215
Nd 1b 0.550 0.500 0.314
Zr 1a 0.100 0.000 0.530
Zr 1b 0.276 0.500 0.733
Zr 1b 0.143 0.500 0.461
Zr 1a 0.884 0.000 0.598
Zr 1b 0.996 0.500 0.667
Zr 1b 0.859 0.500 0.397
Zr 1b 0.926 0.500 0.530
Zr 1a 0.951 0.000 0.731
Zr 1a 0.814 0.000 0.461
Zr 1b 0.210 0.500 0.598
Zr 1a 0.168 0.000 0.667
Zr 1a 0.035 0.000 0.396
Zr 1a 0.600 0.000 0.530
Zr 1b 0.775 0.500 0.732
Zr 1b 0.642 0.500 0.461
Zr 1a 0.384 0.000 0.598
Zr 1b 0.494 0.500 0.668
Zr 1b 0.358 0.500 0.395
Zr 1b 0.426 0.500 0.530
Zr 1a 0.452 0.000 0.733
Zr 1a 0.315 0.000 0.461
Zr 1b 0.710 0.500 0.598
Zr 1a 0.666 0.000 0.667
Zr 1a 0.534 0.000 0.395
Tb has 11 to 13 neighbours at 3.12–3.95 Å (uncounted ones from 3.95); Nd has 11 or 12 neighbours at 3.18–3.85 Å; Zr has 11 or 12 neighbours at 3.11–3.59 Å.
Volume 27.86 Å³/atom. Energy +2.6 meV/atom.

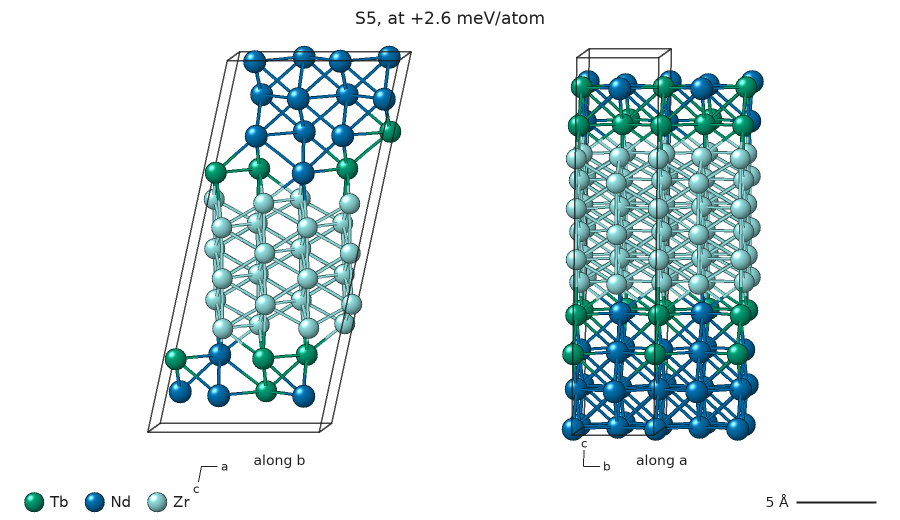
S5, at +2.6 meV/atom, seen along b (left) and along a (right), with its conventional cell outlined.

S6, with 48 atoms in the cell that was calculated:
P21/m; a 10.937, b 5.193, c 23.550, α 90.0, β 90.1, γ 90.0
Tb 2e 0.498 0.250 0.152
Tb 2e 0.480 0.250 0.750
Tb 2e 0.989 0.250 0.750
Tb 2e 0.263 0.750 0.750
Nd 2e 0.749 0.750 0.950
Nd 2e 0.500 0.750 0.051
Nd 2e 0.748 0.250 0.050
Nd 2e 0.256 0.750 0.151
Nd 2e 0.769 0.750 0.751
Nd 2e 0.001 0.750 0.050
Nd 2e 0.996 0.250 0.150
Nd 2e 0.752 0.750 0.150
Zr 2e 0.288 0.750 0.466
Zr 2e 0.537 0.750 0.669
Zr 2e 0.212 0.250 0.397
Zr 2e 0.538 0.750 0.534
Zr 2e 0.462 0.250 0.604
Zr 2e 0.714 0.250 0.669
Zr 2e 0.212 0.250 0.534
Zr 2e 0.290 0.750 0.603
Zr 2e 0.038 0.750 0.667
Zr 2e 0.038 0.750 0.534
Zr 2e 0.961 0.250 0.603
Zr 2e 0.213 0.250 0.668
Tb has 11 or 12 neighbours at 3.13–3.80 Å; Nd has 11 or 12 neighbours at 3.18–3.85 Å; Zr has 11 or 12 neighbours at 3.11–3.57 Å.
Volume 27.87 Å³/atom. Energy +2.8 meV/atom.

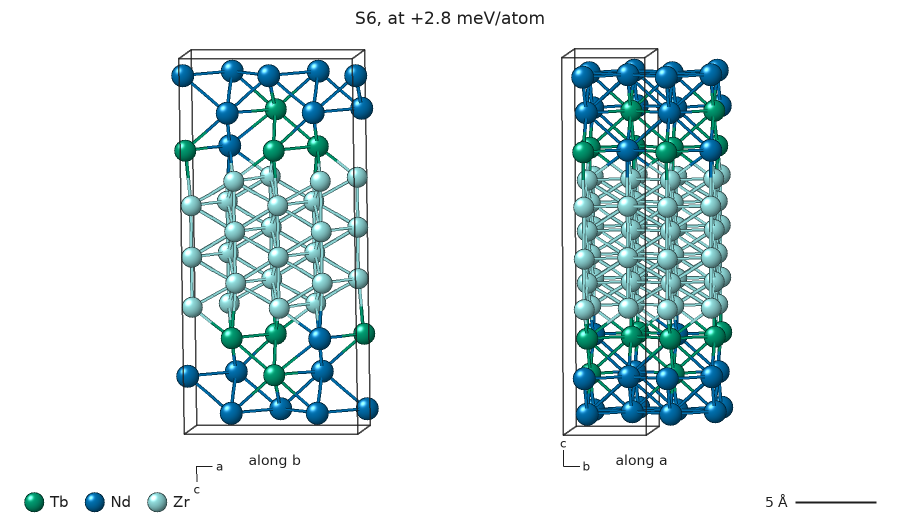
S6, at +2.8 meV/atom, seen along b (left) and along a (right), with its conventional cell outlined.

S7, with 48 atoms in the cell that was calculated:
Pm; a 10.937, b 5.193, c 23.547, α 90.0, β 90.0, γ 90.0
Tb 1a 0.130 0.000 0.785
Tb 1a 0.381 0.000 0.087
Tb 1b 0.367 0.500 0.186
Tb 1b 0.107 0.500 0.686
Tb 1b 0.857 0.500 0.188
Tb 1b 0.617 0.500 0.687
Tb 1a 0.639 0.000 0.186
Tb 1a 0.890 0.000 0.687
Nd 1a 0.127 0.000 0.987
Nd 1a 0.376 0.000 0.886
Nd 1b 0.375 0.500 0.988
Nd 1b 0.127 0.500 0.886
Nd 1b 0.371 0.500 0.786
Nd 1b 0.123 0.500 0.088
Nd 1a 0.148 0.000 0.186
Nd 1a 0.398 0.000 0.688
Nd 1a 0.627 0.000 0.987
Nd 1a 0.879 0.000 0.886
Nd 1a 0.631 0.000 0.787
Nd 1a 0.880 0.000 0.088
Nd 1b 0.877 0.500 0.987
Nd 1b 0.626 0.500 0.886
Nd 1b 0.875 0.500 0.787
Nd 1b 0.624 0.500 0.086
Zr 1b 0.340 0.500 0.471
Zr 1a 0.415 0.000 0.269
Zr 1a 0.415 0.000 0.540
Zr 1b 0.090 0.500 0.403
Zr 1a 0.166 0.000 0.334
Zr 1a 0.164 0.000 0.606
Zr 1a 0.165 0.000 0.471
Zr 1b 0.091 0.500 0.268
Zr 1b 0.090 0.500 0.541
Zr 1a 0.415 0.000 0.403
Zr 1b 0.338 0.500 0.333
Zr 1b 0.341 0.500 0.606
Zr 1b 0.840 0.500 0.471
Zr 1a 0.914 0.000 0.268
Zr 1a 0.918 0.000 0.540
Zr 1b 0.590 0.500 0.403
Zr 1a 0.668 0.000 0.333
Zr 1a 0.665 0.000 0.604
Zr 1a 0.665 0.000 0.471
Zr 1b 0.591 0.500 0.269
Zr 1b 0.588 0.500 0.540
Zr 1a 0.915 0.000 0.403
Zr 1b 0.840 0.500 0.333
Zr 1b 0.841 0.500 0.604
Tb has 11 to 13 neighbours at 3.13–3.96 Å (uncounted ones from 3.96); Nd has 11 or 12 neighbours at 3.19–3.85 Å; Zr has 11 or 12 neighbours at 3.11–3.59 Å.
Volume 27.86 Å³/atom. Energy +2.9 meV/atom.

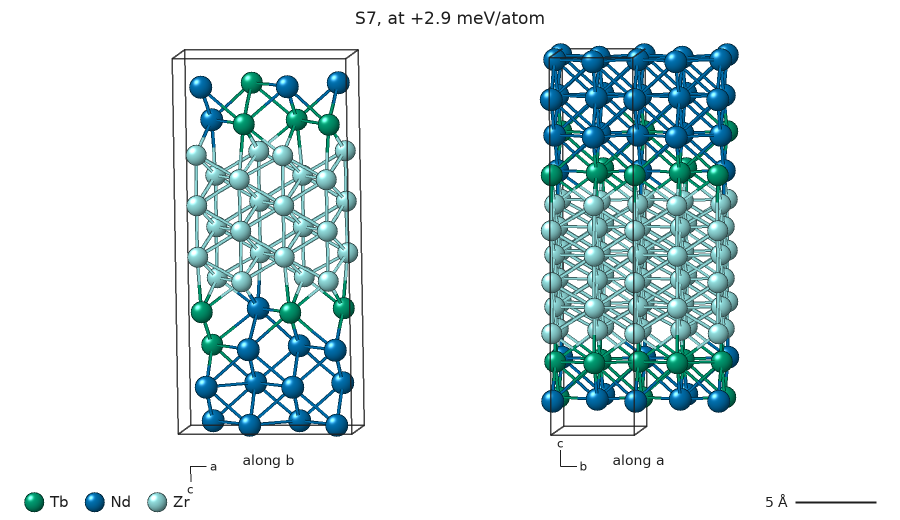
S7, at +2.9 meV/atom, seen along b (left) and along a (right), with its conventional cell outlined.

S8, with 48 atoms in the cell that was calculated:
Pm; a 10.938, b 5.193, c 24.171, α 90.0, β 103.1, γ 90.0
Tb 1b 0.427 0.500 0.314
Tb 1b 0.438 0.500 0.814
Tb 1a 0.500 0.000 0.412
Tb 1a 0.712 0.000 0.814
Tb 1b 0.940 0.500 0.315
Tb 1b 0.931 0.500 0.815
Tb 1a 0.004 0.000 0.414
Tb 1a 0.211 0.000 0.315
Nd 1b 0.549 0.500 0.513
Nd 1a 0.599 0.000 0.614
Nd 1b 0.646 0.500 0.714
Nd 1b 0.743 0.500 0.412
Nd 1a 0.300 0.000 0.513
Nd 1b 0.347 0.500 0.614
Nd 1a 0.402 0.000 0.714
Nd 1a 0.721 0.000 0.315
Nd 1b 0.046 0.500 0.513
Nd 1a 0.098 0.000 0.613
Nd 1b 0.145 0.500 0.715
Nd 1b 0.247 0.500 0.415
Nd 1a 0.798 0.000 0.513
Nd 1b 0.849 0.500 0.614
Nd 1a 0.902 0.000 0.715
Nd 1a 0.218 0.000 0.814
Zr 1b 0.270 0.500 0.031
Zr 1b 0.622 0.500 0.234
Zr 1a 0.813 0.000 0.961
Zr 1a 0.380 0.000 0.099
Zr 1a 0.664 0.000 0.168
Zr 1b 0.704 0.500 0.897
Zr 1a 0.596 0.000 0.030
Zr 1a 0.446 0.000 0.234
Zr 1b 0.484 0.500 0.961
Zr 1b 0.554 0.500 0.099
Zr 1b 0.339 0.500 0.168
Zr 1a 0.528 0.000 0.897
Zr 1b 0.770 0.500 0.030
Zr 1b 0.121 0.500 0.232
Zr 1a 0.312 0.000 0.962
Zr 1a 0.880 0.000 0.099
Zr 1a 0.167 0.000 0.168
Zr 1b 0.204 0.500 0.896
Zr 1a 0.095 0.000 0.030
Zr 1a 0.946 0.000 0.232
Zr 1b 0.985 0.500 0.961
Zr 1b 0.054 0.500 0.099
Zr 1b 0.836 0.500 0.168
Zr 1a 0.027 0.000 0.896
Tb has 11 to 13 neighbours at 3.13–3.94 Å (uncounted ones from 3.96); Nd has 11 or 12 neighbours at 3.19–3.86 Å; Zr has 11 or 12 neighbours at 3.11–3.59 Å.
Volume 27.87 Å³/atom. Energy +3.0 meV/atom.

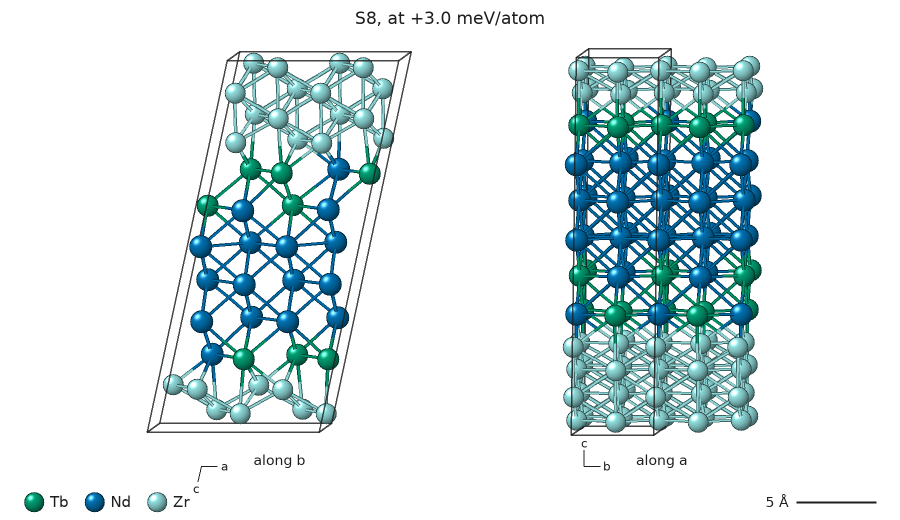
S8, at +3.0 meV/atom, seen along b (left) and along a (right), with its conventional cell outlined.

S9, with 24 atoms in the cell that was calculated:
Pma2; a 5.195, b 5.465, c 23.527, α 90.0, β 90.0, γ 90.0
Tb 2c 0.750 0.761 0.089
Tb 2c 0.250 0.716 0.185
Nd 2c 0.750 0.252 0.991
Nd 2c 0.750 0.750 0.890
Nd 2c 0.750 0.254 0.789
Nd 2c 0.250 0.221 0.687
Zr 2c 0.250 0.675 0.468
Zr 2c 0.750 0.824 0.266
Zr 2c 0.750 0.827 0.537
Zr 2c 0.250 0.175 0.400
Zr 2c 0.750 0.328 0.331
Zr 2c 0.750 0.324 0.603
Tb has 11 or 12 neighbours at 3.15–3.86 Å; Nd has 12 or 13 neighbours at 3.19–4.00 Å; Zr has 11 or 12 neighbours at 3.12–3.59 Å.
Volume 27.83 Å³/atom. Energy +3.0 meV/atom.

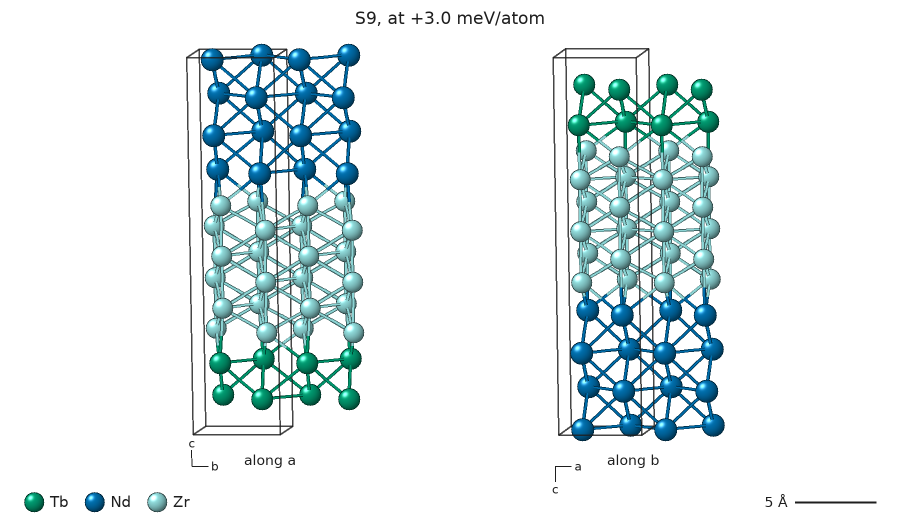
S9, at +3.0 meV/atom, seen along a (left) and along b (right), with its conventional cell outlined.

S10, with 48 atoms in the cell that was calculated:
Cm; a 47.095, b 10.387, c 5.469, α 90.0, β 90.1, γ 90.0
Tb 4b 0.325 0.250 0.449
Tb 4b 0.075 0.749 0.944
Tb 2a 0.025 0.500 0.910
Tb 2a 0.325 0.500 0.883
Tb 2a 0.374 0.000 0.408
Tb 2a 0.325 0.000 0.884
Nd 4b 0.424 0.249 0.417
Nd 2a 0.475 0.000 0.416
Nd 4b 0.025 0.749 0.422
Nd 4b 0.374 0.249 0.924
Nd 2a 0.424 0.000 0.915
Nd 4b 0.475 0.249 0.917
Nd 2a 0.374 0.500 0.407
Nd 2a 0.075 0.500 0.385
Nd 2a 0.475 0.500 0.415
Nd 2a 0.424 0.500 0.915
Nd 2a 0.025 0.000 0.910
Nd 2a 0.075 0.000 0.383
Zr 4b 0.183 0.250 0.490
Zr 4b 0.285 0.250 0.990
Zr 2a 0.149 0.500 0.336
Zr 2a 0.218 0.500 0.340
Zr 2a 0.252 0.500 0.838
Zr 4b 0.116 0.750 0.488
Zr 2a 0.183 0.500 0.839
Zr 2a 0.285 0.500 0.342
Zr 4b 0.149 0.750 0.992
Zr 4b 0.217 0.250 0.990
Zr 4b 0.252 0.250 0.493
Zr 2a 0.116 0.500 0.840
Zr 2a 0.149 0.000 0.336
Zr 2a 0.218 0.000 0.340
Zr 2a 0.252 0.000 0.838
Zr 2a 0.183 0.000 0.839
Zr 2a 0.285 0.000 0.342
Zr 2a 0.116 0.000 0.840
Tb has 11 to 13 neighbours at 3.15–4.02 Å (uncounted ones from 4.03); Nd has 11 or 12 neighbours at 3.17–3.84 Å; Zr has 11 or 12 neighbours at 3.11–3.57 Å.
Volume 27.87 Å³/atom. Energy +3.0 meV/atom.

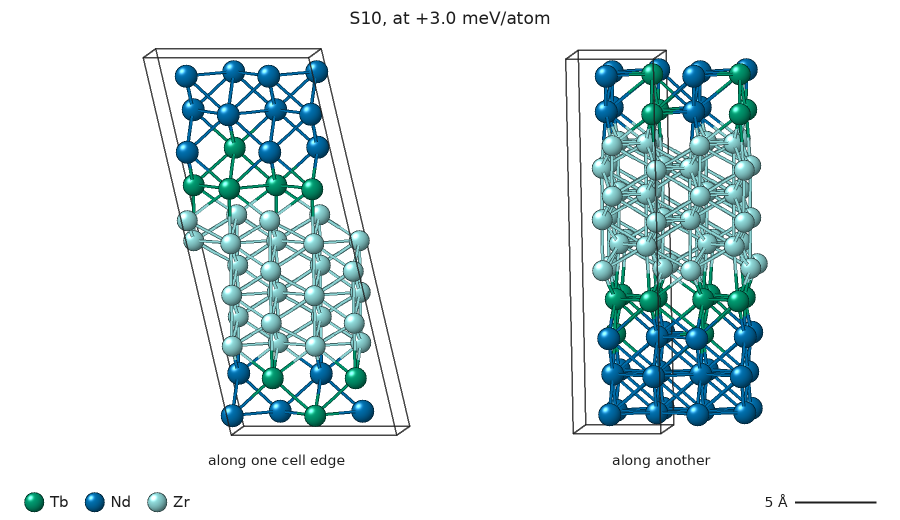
S10, at +3.0 meV/atom, seen along one cell edge (left) and along another (right), with its smallest cell outlined.

S11, with 48 atoms in the cell that was calculated:
P1; a 7.539, b 7.539, c 24.137, α 98.5, β 98.5, γ 92.9
Tb 0.660 0.417 0.086
Tb 0.446 0.726 0.183
Tb 0.448 0.224 0.683
Tb 0.979 0.694 0.183
Tb 0.861 0.609 0.986
Tb 0.946 0.227 0.184
Tb 0.948 0.724 0.683
Tb 0.479 0.194 0.184
Nd 0.563 0.810 0.885
Nd 0.264 0.008 0.784
Nd 0.166 0.407 0.085
Nd 0.860 0.113 0.985
Nd 0.562 0.312 0.884
Nd 0.759 0.014 0.784
Nd 0.158 0.915 0.084
Nd 0.478 0.695 0.684
Nd 0.061 0.312 0.885
Nd 0.765 0.508 0.784
Nd 0.667 0.907 0.085
Nd 0.364 0.611 0.986
Nd 0.061 0.810 0.885
Nd 0.259 0.514 0.784
Nd 0.365 0.113 0.985
Nd 0.978 0.195 0.684
Zr 0.567 0.888 0.467
Zr 0.290 0.463 0.264
Zr 0.428 0.596 0.535
Zr 0.283 0.104 0.398
Zr 0.074 0.744 0.329
Zr 0.208 0.881 0.601
Zr 0.142 0.813 0.467
Zr 0.216 0.037 0.264
Zr 0.350 0.174 0.536
Zr 0.358 0.529 0.398
Zr 0.497 0.821 0.329
Zr 0.635 0.954 0.601
Zr 0.067 0.388 0.467
Zr 0.790 0.963 0.264
Zr 0.928 0.096 0.535
Zr 0.782 0.605 0.398
Zr 0.574 0.244 0.329
Zr 0.708 0.381 0.601
Zr 0.642 0.313 0.467
Zr 0.716 0.537 0.264
Zr 0.850 0.674 0.536
Zr 0.858 0.029 0.398
Zr 0.997 0.321 0.329
Zr 0.135 0.454 0.601
Tb has 11 to 13 neighbours at 3.14–4.01 Å (uncounted ones from 4.03); Nd has 11 or 12 neighbours at 3.17–3.84 Å; Zr has 11 or 12 neighbours at 3.11–3.58 Å.
Volume 27.88 Å³/atom. Energy +3.1 meV/atom.

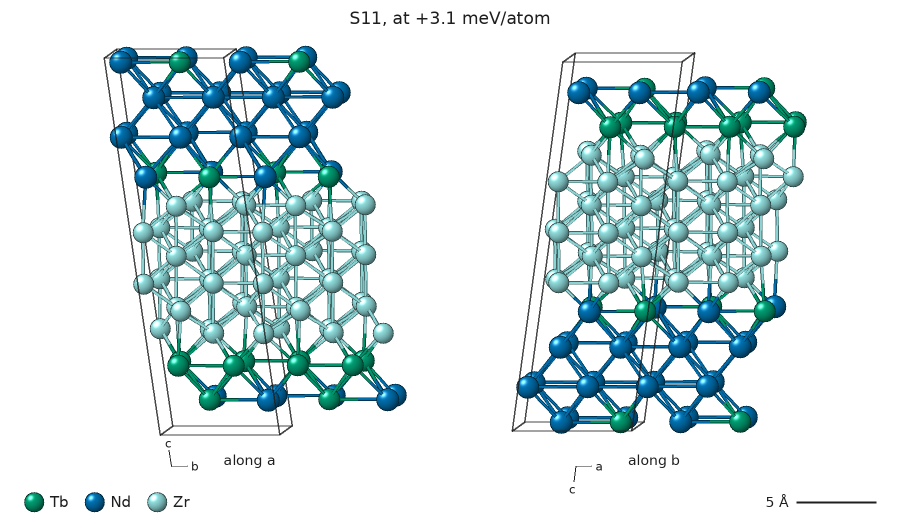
S11, at +3.1 meV/atom, seen along a (left) and along b (right), with its conventional cell outlined.

S12, with 48 atoms in the cell that was calculated:
P21; a 10.386, b 5.466, c 23.569, α 90.0, β 90.0, γ 90.0
Tb 2a 0.501 0.089 0.151
Tb 2a 0.498 0.110 0.750
Tb 2a 0.001 0.112 0.749
Tb 2a 0.250 0.551 0.750
Nd 2a 0.749 0.582 0.950
Nd 2a 0.500 0.083 0.949
Nd 2a 0.251 0.576 0.150
Nd 2a 0.750 0.548 0.751
Nd 2a 0.251 0.582 0.950
Nd 2a 0.000 0.089 0.150
Nd 2a 0.000 0.084 0.950
Nd 2a 0.750 0.575 0.150
Zr 2a 0.250 0.504 0.466
Zr 2a 0.499 0.654 0.668
Zr 2a 0.250 0.002 0.397
Zr 2a 0.500 0.155 0.466
Zr 2a 0.750 0.005 0.668
Zr 2a 0.500 0.658 0.397
Zr 2a 0.750 0.505 0.466
Zr 2a 0.001 0.654 0.668
Zr 2a 0.750 0.003 0.397
Zr 2a 0.000 0.155 0.466
Zr 2a 0.250 0.007 0.668
Zr 2a 0.000 0.658 0.397
Tb has 11 or 12 neighbours at 3.15–4.04 Å (uncounted ones from 4.00); Nd has 11 or 12 neighbours at 3.17–3.83 Å; Zr has 11 or 12 neighbours at 3.11–3.55 Å.
Volume 27.87 Å³/atom. Energy +3.1 meV/atom.

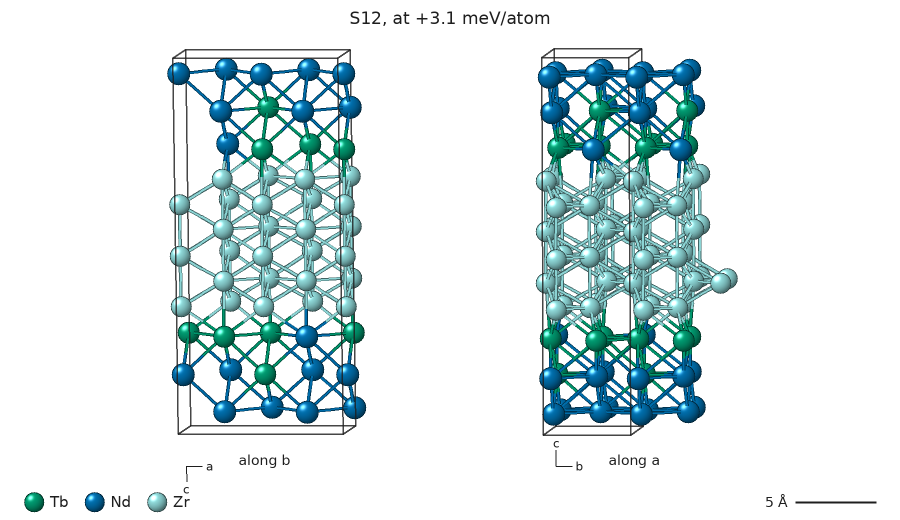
S12, at +3.1 meV/atom, seen along b (left) and along a (right), with its conventional cell outlined.

S13, with 48 atoms in the cell that was calculated:
Pm; a 10.933, b 5.194, c 24.179, α 90.0, β 103.0, γ 90.0
Tb 1b 0.266 0.500 0.815
Tb 1b 0.768 0.500 0.314
Tb 1b 0.977 0.500 0.214
Tb 1a 0.048 0.000 0.814
Tb 1b 0.763 0.500 0.814
Tb 1b 0.266 0.500 0.315
Tb 1b 0.575 0.500 0.912
Tb 1a 0.546 0.000 0.815
Nd 1a 0.629 0.000 0.013
Nd 1a 0.930 0.000 0.114
Nd 1a 0.733 0.000 0.214
Nd 1a 0.335 0.000 0.913
Nd 1b 0.878 0.500 0.013
Nd 1b 0.680 0.500 0.114
Nd 1b 0.075 0.500 0.913
Nd 1a 0.046 0.000 0.313
Nd 1a 0.130 0.000 0.013
Nd 1a 0.429 0.000 0.113
Nd 1a 0.231 0.000 0.214
Nd 1a 0.833 0.000 0.913
Nd 1b 0.379 0.500 0.013
Nd 1b 0.178 0.500 0.114
Nd 1b 0.477 0.500 0.214
Nd 1a 0.547 0.000 0.314
Zr 1b 0.102 0.500 0.531
Zr 1a 0.277 0.000 0.733
Zr 1a 0.145 0.000 0.462
Zr 1b 0.886 0.500 0.599
Zr 1a 0.997 0.000 0.668
Zr 1a 0.860 0.000 0.397
Zr 1a 0.927 0.000 0.531
Zr 1b 0.954 0.500 0.734
Zr 1b 0.816 0.500 0.462
Zr 1a 0.211 0.000 0.599
Zr 1b 0.169 0.500 0.668
Zr 1b 0.036 0.500 0.397
Zr 1b 0.602 0.500 0.531
Zr 1a 0.777 0.000 0.734
Zr 1a 0.644 0.000 0.462
Zr 1b 0.386 0.500 0.599
Zr 1a 0.497 0.000 0.669
Zr 1a 0.360 0.000 0.397
Zr 1a 0.427 0.000 0.531
Zr 1b 0.453 0.500 0.733
Zr 1b 0.316 0.500 0.462
Zr 1a 0.711 0.000 0.599
Zr 1b 0.669 0.500 0.669
Zr 1b 0.536 0.500 0.397
Tb has 11 to 13 neighbours at 3.14–4.02 Å (uncounted ones from 4.02); Nd has 11 or 12 neighbours at 3.17–3.85 Å; Zr has 11 or 12 neighbours at 3.11–3.57 Å.
Volume 27.87 Å³/atom. Energy +3.1 meV/atom.

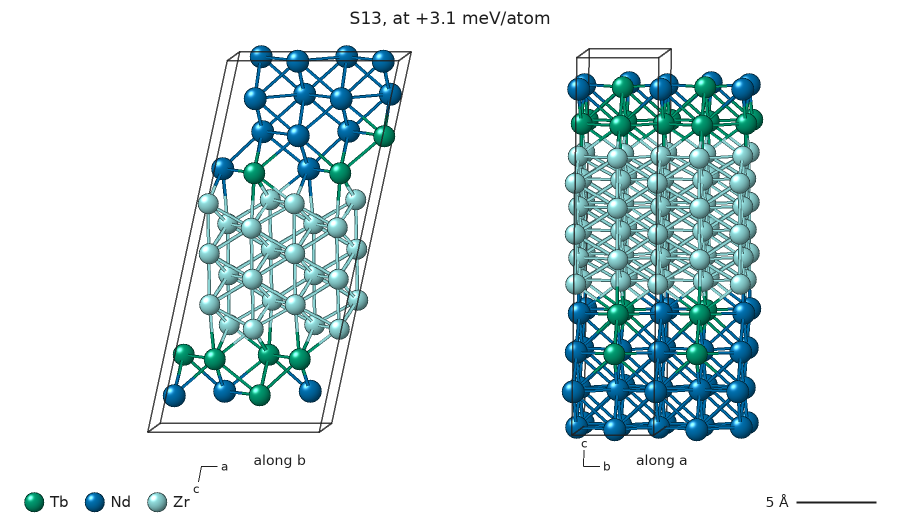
S13, at +3.1 meV/atom, seen along b (left) and along a (right), with its conventional cell outlined.

S14, with 48 atoms in the cell that was calculated:
Cm; a 47.111, b 10.388, c 5.467, α 90.0, β 90.0, γ 90.0
Tb 4b 0.157 0.752 0.722
Tb 4b 0.407 0.249 0.221
Tb 4b 0.206 0.751 0.243
Tb 2a 0.407 0.000 0.782
Tb 2a 0.157 0.000 0.283
Nd 2a 0.256 0.000 0.250
Nd 2a 0.307 0.000 0.750
Nd 2a 0.357 0.000 0.258
Nd 2a 0.207 0.500 0.756
Nd 4b 0.256 0.250 0.748
Nd 4b 0.307 0.250 0.249
Nd 4b 0.357 0.249 0.743
Nd 2a 0.158 0.500 0.287
Nd 2a 0.256 0.500 0.250
Nd 2a 0.307 0.500 0.750
Nd 2a 0.357 0.500 0.256
Nd 2a 0.207 0.000 0.758
Nd 2a 0.407 0.500 0.784
Zr 4b 0.015 0.750 0.678
Zr 2a 0.116 0.500 0.828
Zr 2a 0.481 0.000 0.830
Zr 4b 0.049 0.750 0.178
Zr 2a 0.084 0.500 0.331
Zr 2a 0.448 0.000 0.325
Zr 2a 0.015 0.500 0.328
Zr 4b 0.116 0.751 0.180
Zr 4b 0.481 0.250 0.175
Zr 2a 0.049 0.500 0.829
Zr 4b 0.084 0.750 0.676
Zr 4b 0.448 0.249 0.679
Zr 2a 0.116 0.000 0.826
Zr 2a 0.481 0.500 0.831
Zr 2a 0.084 0.000 0.331
Zr 2a 0.448 0.500 0.327
Zr 2a 0.015 0.000 0.329
Zr 2a 0.049 0.000 0.828
Tb has 11 or 12 neighbours at 3.15–4.04 Å (uncounted ones from 4.01); Nd has 11 or 12 neighbours at 3.17–3.83 Å; Zr has 11 or 12 neighbours at 3.11–3.55 Å.
Volume 27.87 Å³/atom. Energy +3.1 meV/atom.

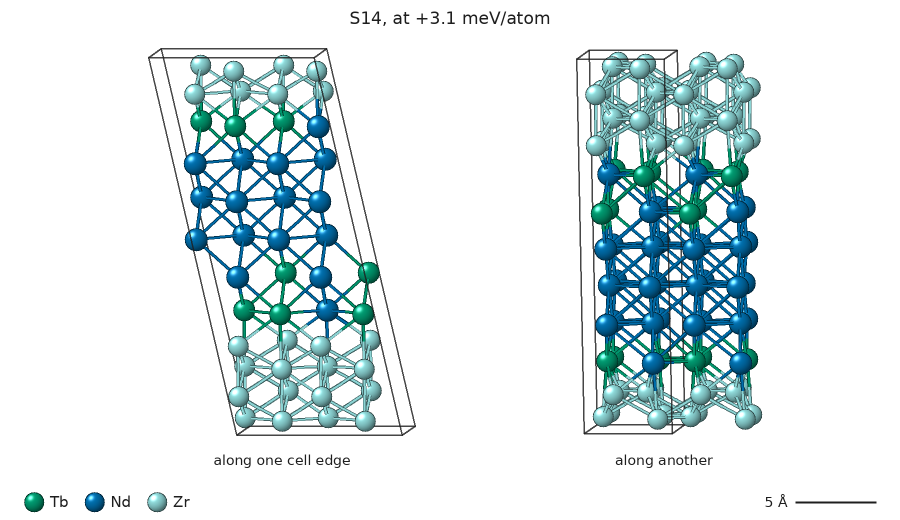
S14, at +3.1 meV/atom, seen along one cell edge (left) and along another (right), with its smallest cell outlined.

S15, with 48 atoms in the cell that was calculated:
P1; a 5.467, b 10.385, c 24.127, α 102.4, β 90.1, γ 90.0
Tb 0.551 0.422 0.349
Tb 0.057 0.171 0.848
Tb 0.118 0.171 0.349
Tb 0.584 0.821 0.151
Tb 0.552 0.921 0.349
Tb 0.057 0.671 0.848
Tb 0.592 0.623 0.251
Tb 0.116 0.671 0.348
Nd 0.583 0.323 0.151
Nd 0.584 0.522 0.050
Nd 0.579 0.222 0.950
Nd 0.076 0.372 0.250
Nd 0.085 0.573 0.151
Nd 0.084 0.272 0.050
Nd 0.090 0.472 0.950
Nd 0.593 0.121 0.250
Nd 0.616 0.422 0.850
Nd 0.585 0.021 0.050
Nd 0.579 0.721 0.950
Nd 0.077 0.871 0.250
Nd 0.085 0.072 0.150
Nd 0.084 0.772 0.050
Nd 0.090 0.971 0.950
Nd 0.616 0.921 0.850
Zr 0.511 0.563 0.632
Zr 0.011 0.462 0.430
Zr 0.664 0.347 0.701
Zr 0.661 0.279 0.564
Zr 0.163 0.244 0.495
Zr 0.514 0.130 0.766
Zr 0.161 0.313 0.632
Zr 0.659 0.212 0.429
Zr 0.009 0.097 0.701
Zr 0.010 0.529 0.564
Zr 0.507 0.494 0.495
Zr 0.161 0.380 0.766
Zr 0.511 0.063 0.632
Zr 0.011 0.962 0.430
Zr 0.665 0.847 0.701
Zr 0.661 0.778 0.563
Zr 0.163 0.744 0.494
Zr 0.513 0.630 0.766
Zr 0.162 0.813 0.632
Zr 0.658 0.711 0.429
Zr 0.009 0.597 0.701
Zr 0.011 0.029 0.564
Zr 0.507 0.994 0.495
Zr 0.161 0.880 0.766
Tb has 11 to 13 neighbours at 3.15–4.01 Å (uncounted ones from 4.03); Nd has 11 or 12 neighbours at 3.17–3.85 Å; Zr has 11 or 12 neighbours at 3.11–3.57 Å.
Volume 27.87 Å³/atom. Energy +3.1 meV/atom.

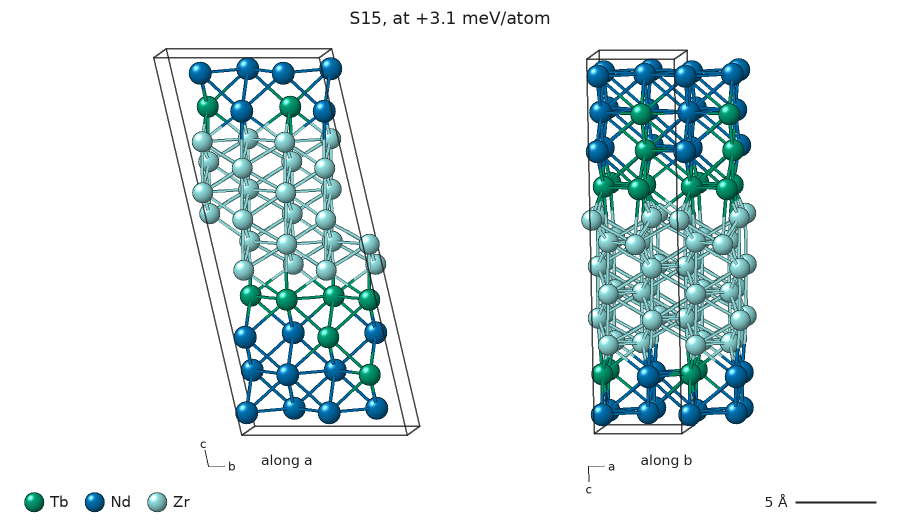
S15, at +3.1 meV/atom, seen along a (left) and along b (right), with its conventional cell outlined.

S16, with 48 atoms in the cell that was calculated:
Pm; a 10.932, b 5.192, c 23.573, α 90.0, β 90.0, γ 90.0
Tb 1b 0.370 0.500 0.821
Tb 1b 0.120 0.500 0.320
Tb 1b 0.130 0.500 0.122
Tb 1b 0.376 0.500 0.221
Tb 1a 0.393 0.000 0.320
Tb 1b 0.862 0.500 0.820
Tb 1b 0.610 0.500 0.321
Tb 1a 0.643 0.000 0.821
Nd 1a 0.130 0.000 0.022
Nd 1a 0.380 0.000 0.122
Nd 1a 0.134 0.000 0.220
Nd 1a 0.384 0.000 0.922
Nd 1b 0.378 0.500 0.021
Nd 1b 0.126 0.500 0.921
Nd 1a 0.150 0.000 0.822
Nd 1a 0.631 0.000 0.021
Nd 1a 0.880 0.000 0.122
Nd 1a 0.632 0.000 0.222
Nd 1a 0.883 0.000 0.920
Nd 1b 0.881 0.500 0.021
Nd 1b 0.629 0.500 0.122
Nd 1b 0.876 0.500 0.222
Nd 1b 0.627 0.500 0.921
Nd 1a 0.901 0.000 0.320
Zr 1b 0.343 0.500 0.536
Zr 1a 0.418 0.000 0.738
Zr 1a 0.421 0.000 0.467
Zr 1b 0.093 0.500 0.605
Zr 1a 0.169 0.000 0.674
Zr 1a 0.168 0.000 0.403
Zr 1a 0.169 0.000 0.537
Zr 1b 0.094 0.500 0.739
Zr 1b 0.091 0.500 0.467
Zr 1a 0.419 0.000 0.605
Zr 1b 0.341 0.500 0.674
Zr 1b 0.344 0.500 0.403
Zr 1b 0.843 0.500 0.537
Zr 1a 0.917 0.000 0.740
Zr 1a 0.919 0.000 0.468
Zr 1b 0.593 0.500 0.605
Zr 1a 0.671 0.000 0.674
Zr 1a 0.668 0.000 0.402
Zr 1a 0.668 0.000 0.537
Zr 1b 0.594 0.500 0.738
Zr 1b 0.593 0.500 0.467
Zr 1a 0.919 0.000 0.605
Zr 1b 0.843 0.500 0.674
Zr 1b 0.844 0.500 0.402
Tb has 11 to 13 neighbours at 3.12–3.95 Å (uncounted ones from 3.95); Nd has 11 or 12 neighbours at 3.19–3.83 Å; Zr has 11 or 12 neighbours at 3.11–3.58 Å.
Volume 27.88 Å³/atom. Energy +3.2 meV/atom.

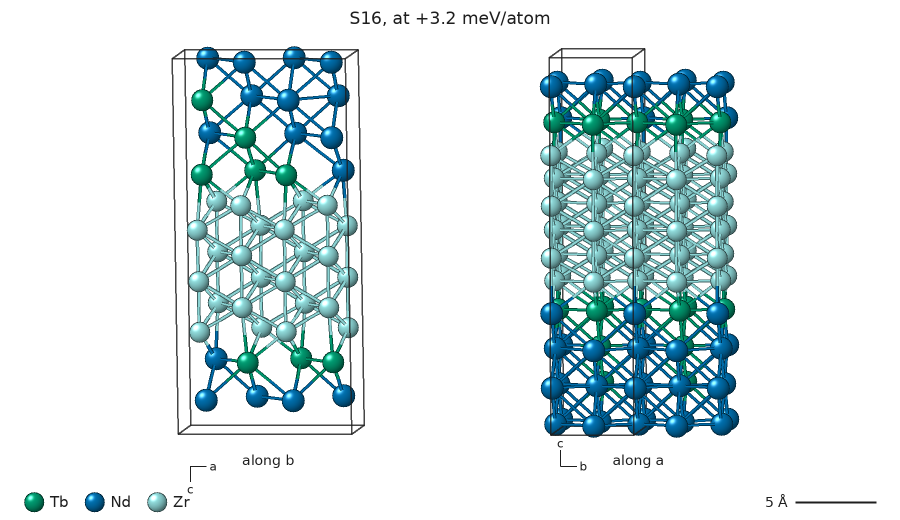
S16, at +3.2 meV/atom, seen along b (left) and along a (right), with its conventional cell outlined.

S17, with 48 atoms in the cell that was calculated:
P1; a 7.538, b 7.540, c 24.126, α 98.5, β 98.5, γ 92.9
Tb 0.451 0.568 0.185
Tb 0.453 0.064 0.685
Tb 0.175 0.249 0.089
Tb 0.484 0.034 0.186
Tb 0.369 0.449 0.990
Tb 0.985 0.534 0.186
Tb 0.663 0.258 0.089
Tb 0.951 0.068 0.186
Nd 0.870 0.449 0.989
Nd 0.070 0.651 0.888
Nd 0.769 0.348 0.788
Nd 0.673 0.747 0.087
Nd 0.868 0.957 0.989
Nd 0.567 0.154 0.888
Nd 0.764 0.856 0.788
Nd 0.954 0.566 0.687
Nd 0.569 0.652 0.889
Nd 0.268 0.353 0.788
Nd 0.164 0.755 0.087
Nd 0.983 0.037 0.687
Nd 0.369 0.955 0.989
Nd 0.069 0.152 0.888
Nd 0.272 0.851 0.788
Nd 0.482 0.537 0.687
Zr 0.571 0.730 0.469
Zr 0.795 0.804 0.266
Zr 0.932 0.938 0.537
Zr 0.363 0.370 0.400
Zr 0.579 0.085 0.331
Zr 0.713 0.222 0.603
Zr 0.647 0.154 0.469
Zr 0.295 0.304 0.266
Zr 0.432 0.437 0.537
Zr 0.863 0.870 0.400
Zr 0.501 0.663 0.331
Zr 0.639 0.796 0.603
Zr 0.147 0.655 0.469
Zr 0.221 0.879 0.267
Zr 0.355 0.015 0.538
Zr 0.787 0.446 0.400
Zr 0.002 0.163 0.331
Zr 0.140 0.296 0.603
Zr 0.072 0.230 0.469
Zr 0.721 0.378 0.266
Zr 0.855 0.515 0.538
Zr 0.287 0.946 0.401
Zr 0.079 0.585 0.331
Zr 0.213 0.722 0.603
Tb has 11 to 13 neighbours at 3.14–4.00 Å (uncounted ones from 4.04); Nd has 12 or 13 neighbours at 3.18–4.00 Å; Zr has 11 or 12 neighbours at 3.11–3.58 Å.
Volume 27.86 Å³/atom. Energy +3.3 meV/atom.

S18, with 48 atoms in the cell that was calculated:
Pm; a 10.933, b 5.193, c 24.182, α 90.0, β 103.0, γ 90.0
Tb 1a 0.629 0.000 0.014
Tb 1b 0.770 0.500 0.313
Tb 1b 0.977 0.500 0.214
Tb 1a 0.040 0.000 0.814
Tb 1a 0.040 0.000 0.313
Tb 1b 0.766 0.500 0.814
Tb 1b 0.259 0.500 0.315
Tb 1a 0.548 0.000 0.813
Nd 1a 0.930 0.000 0.115
Nd 1a 0.733 0.000 0.213
Nd 1a 0.334 0.000 0.914
Nd 1b 0.260 0.500 0.815
Nd 1b 0.878 0.500 0.014
Nd 1b 0.679 0.500 0.115
Nd 1b 0.075 0.500 0.914
Nd 1a 0.130 0.000 0.014
Nd 1a 0.429 0.000 0.114
Nd 1a 0.232 0.000 0.215
Nd 1a 0.831 0.000 0.915
Nd 1b 0.381 0.500 0.014
Nd 1b 0.179 0.500 0.115
Nd 1b 0.475 0.500 0.215
Nd 1b 0.577 0.500 0.914
Nd 1a 0.551 0.000 0.313
Zr 1b 0.100 0.500 0.529
Zr 1a 0.275 0.000 0.732
Zr 1a 0.143 0.000 0.460
Zr 1b 0.884 0.500 0.598
Zr 1a 0.995 0.000 0.667
Zr 1a 0.859 0.000 0.397
Zr 1a 0.925 0.000 0.530
Zr 1b 0.950 0.500 0.731
Zr 1b 0.813 0.500 0.460
Zr 1a 0.209 0.000 0.598
Zr 1b 0.167 0.500 0.666
Zr 1b 0.034 0.500 0.396
Zr 1b 0.600 0.500 0.530
Zr 1a 0.774 0.000 0.732
Zr 1a 0.641 0.000 0.461
Zr 1b 0.383 0.500 0.598
Zr 1a 0.494 0.000 0.667
Zr 1a 0.357 0.000 0.394
Zr 1a 0.425 0.000 0.530
Zr 1b 0.452 0.500 0.733
Zr 1b 0.315 0.500 0.460
Zr 1a 0.709 0.000 0.598
Zr 1b 0.666 0.500 0.667
Zr 1b 0.534 0.500 0.395
Tb has 11 to 13 neighbours at 3.12–3.93 Å (uncounted ones from 3.96); Nd has 11 or 12 neighbours at 3.19–3.84 Å; Zr has 11 or 12 neighbours at 3.11–3.59 Å.
Volume 27.87 Å³/atom. Energy +3.3 meV/atom.

S19, with 48 atoms in the cell that was calculated:
Pm; a 10.933, b 5.193, c 23.570, α 90.0, β 90.0, γ 90.0
Tb 1a 0.357 0.000 0.186
Tb 1a 0.110 0.000 0.685
Tb 1a 0.120 0.000 0.088
Tb 1b 0.139 0.500 0.185
Tb 1b 0.874 0.500 0.887
Tb 1a 0.860 0.000 0.185
Tb 1a 0.610 0.000 0.685
Tb 1b 0.642 0.500 0.186
Nd 1b 0.124 0.500 0.987
Nd 1b 0.374 0.500 0.887
Nd 1b 0.126 0.500 0.787
Nd 1b 0.377 0.500 0.087
Nd 1a 0.372 0.000 0.988
Nd 1a 0.123 0.000 0.887
Nd 1a 0.371 0.000 0.786
Nd 1b 0.390 0.500 0.686
Nd 1b 0.625 0.500 0.987
Nd 1b 0.627 0.500 0.787
Nd 1b 0.879 0.500 0.086
Nd 1a 0.874 0.000 0.987
Nd 1a 0.624 0.000 0.887
Nd 1a 0.871 0.000 0.787
Nd 1a 0.619 0.000 0.087
Nd 1b 0.889 0.500 0.687
Zr 1a 0.337 0.000 0.469
Zr 1b 0.411 0.500 0.266
Zr 1b 0.414 0.500 0.537
Zr 1a 0.087 0.000 0.401
Zr 1b 0.164 0.500 0.331
Zr 1b 0.162 0.500 0.603
Zr 1b 0.163 0.500 0.469
Zr 1a 0.087 0.000 0.267
Zr 1a 0.086 0.000 0.538
Zr 1b 0.412 0.500 0.400
Zr 1a 0.336 0.000 0.331
Zr 1a 0.338 0.000 0.603
Zr 1a 0.837 0.000 0.469
Zr 1b 0.911 0.500 0.267
Zr 1b 0.914 0.500 0.537
Zr 1a 0.587 0.000 0.401
Zr 1b 0.663 0.500 0.332
Zr 1b 0.662 0.500 0.603
Zr 1b 0.663 0.500 0.469
Zr 1a 0.588 0.000 0.266
Zr 1a 0.586 0.000 0.538
Zr 1b 0.913 0.500 0.401
Zr 1a 0.836 0.000 0.332
Zr 1a 0.838 0.000 0.603
Tb has 11 to 13 neighbours at 3.14–4.01 Å (uncounted ones from 4.01); Nd has 11 or 12 neighbours at 3.17–3.84 Å; Zr has 11 or 12 neighbours at 3.11–3.58 Å.
Volume 27.88 Å³/atom. Energy +3.3 meV/atom.

S20, with 48 atoms in the cell that was calculated:
Pm; a 10.934, b 5.193, c 23.567, α 90.0, β 90.0, γ 90.0
Tb 1a 0.139 0.000 0.814
Tb 1a 0.388 0.000 0.314
Tb 1a 0.879 0.000 0.912
Tb 1b 0.859 0.500 0.814
Tb 1a 0.875 0.000 0.113
Tb 1a 0.642 0.000 0.814
Tb 1a 0.888 0.000 0.314
Tb 1b 0.357 0.500 0.813
Nd 1a 0.124 0.000 0.012
Nd 1a 0.375 0.000 0.113
Nd 1b 0.372 0.500 0.213
Nd 1b 0.120 0.500 0.913
Nd 1b 0.375 0.500 0.012
Nd 1b 0.124 0.500 0.113
Nd 1a 0.629 0.000 0.213
Nd 1b 0.609 0.500 0.313
Nd 1a 0.627 0.000 0.012
Nd 1b 0.872 0.500 0.213
Nd 1b 0.621 0.500 0.912
Nd 1b 0.874 0.500 0.012
Nd 1b 0.626 0.500 0.113
Nd 1a 0.127 0.000 0.213
Nd 1a 0.379 0.000 0.912
Nd 1b 0.109 0.500 0.313
Zr 1b 0.336 0.500 0.531
Zr 1b 0.087 0.500 0.733
Zr 1a 0.412 0.000 0.461
Zr 1b 0.086 0.500 0.599
Zr 1a 0.163 0.000 0.668
Zr 1b 0.336 0.500 0.397
Zr 1a 0.161 0.000 0.530
Zr 1a 0.911 0.000 0.733
Zr 1b 0.084 0.500 0.462
Zr 1a 0.411 0.000 0.599
Zr 1b 0.335 0.500 0.668
Zr 1a 0.660 0.000 0.397
Zr 1b 0.836 0.500 0.531
Zr 1b 0.587 0.500 0.733
Zr 1a 0.912 0.000 0.461
Zr 1b 0.586 0.500 0.599
Zr 1a 0.662 0.000 0.668
Zr 1b 0.836 0.500 0.397
Zr 1a 0.661 0.000 0.530
Zr 1a 0.411 0.000 0.733
Zr 1b 0.585 0.500 0.462
Zr 1a 0.911 0.000 0.599
Zr 1b 0.835 0.500 0.668
Zr 1a 0.160 0.000 0.397
Tb has 11 to 13 neighbours at 3.14–4.01 Å (uncounted ones from 4.02); Nd has 11 or 12 neighbours at 3.17–3.85 Å; Zr has 11 or 12 neighbours at 3.11–3.57 Å.
Volume 27.88 Å³/atom. Energy +3.3 meV/atom.

S21, with 48 atoms in the cell that was calculated:
P1; a 7.536, b 7.537, c 24.162, α 98.5, β 98.5, γ 92.9
Tb 0.032 0.645 0.186
Tb 0.533 0.644 0.685
Tb 0.563 0.615 0.185
Tb 0.563 0.112 0.684
Tb 0.446 0.531 0.987
Tb 0.251 0.822 0.087
Tb 0.032 0.142 0.685
Tb 0.063 0.113 0.186
Nd 0.952 0.027 0.986
Nd 0.149 0.727 0.885
Nd 0.848 0.928 0.786
Nd 0.753 0.328 0.085
Nd 0.446 0.028 0.986
Nd 0.149 0.230 0.885
Nd 0.347 0.934 0.785
Nd 0.747 0.831 0.085
Nd 0.647 0.230 0.887
Nd 0.354 0.422 0.785
Nd 0.532 0.145 0.184
Nd 0.950 0.530 0.986
Nd 0.646 0.727 0.886
Nd 0.842 0.430 0.785
Nd 0.242 0.333 0.086
Nd 0.064 0.614 0.687
Zr 0.652 0.308 0.469
Zr 0.876 0.384 0.267
Zr 0.513 0.016 0.538
Zr 0.368 0.524 0.401
Zr 0.160 0.164 0.332
Zr 0.294 0.300 0.603
Zr 0.227 0.233 0.469
Zr 0.801 0.957 0.267
Zr 0.436 0.594 0.538
Zr 0.443 0.949 0.401
Zr 0.582 0.242 0.333
Zr 0.720 0.374 0.603
Zr 0.152 0.809 0.469
Zr 0.375 0.883 0.267
Zr 0.013 0.516 0.538
Zr 0.868 0.025 0.401
Zr 0.660 0.664 0.332
Zr 0.794 0.800 0.603
Zr 0.727 0.733 0.469
Zr 0.302 0.457 0.267
Zr 0.936 0.094 0.538
Zr 0.943 0.449 0.401
Zr 0.082 0.742 0.332
Zr 0.221 0.874 0.603
Tb has 11 or 12 neighbours at 3.15–4.02 Å (uncounted ones from 4.02); Nd has 11 or 12 neighbours at 3.18–3.86 Å; Zr has 11 or 12 neighbours at 3.11–3.57 Å.
Volume 27.89 Å³/atom. Energy +3.4 meV/atom.

S22, with 48 atoms in the cell that was calculated:
Pm; a 10.932, b 5.193, c 23.568, α 90.0, β 90.0, γ 90.0
Tb 1b 0.364 0.500 0.819
Tb 1b 0.115 0.500 0.318
Tb 1a 0.128 0.000 0.219
Tb 1a 0.386 0.000 0.318
Tb 1a 0.876 0.000 0.120
Tb 1b 0.856 0.500 0.818
Tb 1b 0.604 0.500 0.320
Tb 1a 0.637 0.000 0.819
Nd 1a 0.123 0.000 0.020
Nd 1a 0.375 0.000 0.120
Nd 1b 0.122 0.500 0.120
Nd 1a 0.378 0.000 0.919
Nd 1b 0.373 0.500 0.019
Nd 1b 0.371 0.500 0.218
Nd 1b 0.120 0.500 0.918
Nd 1a 0.144 0.000 0.819
Nd 1a 0.626 0.000 0.019
Nd 1a 0.628 0.000 0.220
Nd 1a 0.877 0.000 0.918
Nd 1b 0.875 0.500 0.019
Nd 1b 0.626 0.500 0.120
Nd 1b 0.871 0.500 0.220
Nd 1b 0.622 0.500 0.919
Nd 1a 0.895 0.000 0.318
Zr 1b 0.338 0.500 0.534
Zr 1a 0.412 0.000 0.736
Zr 1a 0.415 0.000 0.465
Zr 1b 0.088 0.500 0.603
Zr 1a 0.163 0.000 0.671
Zr 1a 0.162 0.000 0.401
Zr 1a 0.163 0.000 0.534
Zr 1b 0.088 0.500 0.737
Zr 1b 0.085 0.500 0.465
Zr 1a 0.413 0.000 0.603
Zr 1b 0.336 0.500 0.672
Zr 1b 0.338 0.500 0.401
Zr 1b 0.837 0.500 0.535
Zr 1a 0.912 0.000 0.738
Zr 1a 0.913 0.000 0.466
Zr 1b 0.588 0.500 0.603
Zr 1a 0.665 0.000 0.672
Zr 1a 0.662 0.000 0.400
Zr 1a 0.663 0.000 0.534
Zr 1b 0.588 0.500 0.736
Zr 1b 0.587 0.500 0.465
Zr 1a 0.913 0.000 0.603
Zr 1b 0.837 0.500 0.672
Zr 1b 0.838 0.500 0.400
Tb has 11 to 13 neighbours at 3.13–3.94 Å (uncounted ones from 3.96); Nd has 11 or 12 neighbours at 3.19–3.83 Å; Zr has 11 or 12 neighbours at 3.11–3.59 Å.
Volume 27.87 Å³/atom. Energy +3.4 meV/atom.

S23, with 48 atoms in the cell that was calculated:
Pm; a 10.934, b 5.193, c 23.569, α 90.0, β 90.0, γ 90.0
Tb 1a 0.128 0.000 0.215
Tb 1b 0.365 0.500 0.813
Tb 1b 0.106 0.500 0.314
Tb 1b 0.857 0.500 0.812
Tb 1b 0.616 0.500 0.313
Tb 1b 0.876 0.500 0.014
Tb 1a 0.639 0.000 0.813
Tb 1a 0.889 0.000 0.313
Nd 1a 0.124 0.000 0.013
Nd 1a 0.374 0.000 0.114
Nd 1a 0.380 0.000 0.914
Nd 1b 0.375 0.500 0.013
Nd 1b 0.126 0.500 0.115
Nd 1b 0.370 0.500 0.215
Nd 1b 0.121 0.500 0.913
Nd 1a 0.146 0.000 0.814
Nd 1a 0.397 0.000 0.313
Nd 1a 0.627 0.000 0.014
Nd 1a 0.878 0.000 0.114
Nd 1a 0.630 0.000 0.213
Nd 1a 0.878 0.000 0.913
Nd 1b 0.625 0.500 0.114
Nd 1b 0.874 0.500 0.213
Nd 1b 0.624 0.500 0.914
Zr 1b 0.339 0.500 0.529
Zr 1a 0.414 0.000 0.731
Zr 1a 0.414 0.000 0.460
Zr 1b 0.089 0.500 0.597
Zr 1a 0.165 0.000 0.666
Zr 1a 0.163 0.000 0.394
Zr 1a 0.164 0.000 0.529
Zr 1b 0.090 0.500 0.732
Zr 1b 0.089 0.500 0.460
Zr 1a 0.415 0.000 0.597
Zr 1b 0.337 0.500 0.666
Zr 1b 0.340 0.500 0.394
Zr 1b 0.839 0.500 0.529
Zr 1a 0.913 0.000 0.732
Zr 1a 0.917 0.000 0.460
Zr 1b 0.589 0.500 0.597
Zr 1a 0.667 0.000 0.666
Zr 1a 0.664 0.000 0.396
Zr 1a 0.664 0.000 0.529
Zr 1b 0.590 0.500 0.731
Zr 1b 0.587 0.500 0.460
Zr 1a 0.914 0.000 0.597
Zr 1b 0.839 0.500 0.667
Zr 1b 0.840 0.500 0.396
Tb has 11 to 13 neighbours at 3.13–3.96 Å (uncounted ones from 3.95); Nd has 11 or 12 neighbours at 3.19–3.85 Å; Zr has 11 or 12 neighbours at 3.11–3.58 Å.
Volume 27.88 Å³/atom. Energy +3.4 meV/atom.

S522, with 48 atoms in the cell that was calculated:
P1; a 6.109, b 6.109, c 38.230, α 91.3, β 91.3, γ 114.5
Tb 0.168 0.239 0.811
Tb 0.854 0.424 0.554
Tb 0.728 0.298 0.048
Tb 0.293 0.363 0.316
Tb 0.217 0.287 0.003
Tb 0.668 0.739 0.811
Tb 0.354 0.924 0.554
Tb 0.793 0.863 0.316
Nd 0.193 0.263 0.908
Nd 0.181 0.751 0.861
Nd 0.830 0.399 0.458
Nd 0.342 0.411 0.505
Nd 0.318 0.387 0.410
Nd 0.805 0.375 0.363
Nd 0.205 0.775 0.954
Nd 0.693 0.763 0.908
Nd 0.681 0.252 0.861
Nd 0.330 0.899 0.458
Nd 0.842 0.911 0.505
Nd 0.817 0.887 0.410
Nd 0.305 0.875 0.363
Nd 0.705 0.275 0.955
Nd 0.227 0.797 0.047
Nd 0.717 0.787 0.002
Zr 0.892 0.462 0.706
Zr 0.159 0.730 0.776
Zr 0.363 0.433 0.589
Zr 0.124 0.694 0.634
Zr 0.398 0.469 0.732
Zr 0.131 0.201 0.659
Zr 0.015 0.585 0.203
Zr 0.783 0.353 0.277
Zr 0.747 0.317 0.128
Zr 0.238 0.308 0.093
Zr 0.024 0.094 0.239
Zr 0.006 0.075 0.165
Zr 0.392 0.962 0.706
Zr 0.660 0.230 0.776
Zr 0.863 0.933 0.589
Zr 0.624 0.194 0.634
Zr 0.898 0.969 0.732
Zr 0.631 0.701 0.659
Zr 0.515 0.085 0.203
Zr 0.283 0.853 0.277
Zr 0.247 0.816 0.127
Zr 0.738 0.808 0.093
Zr 0.524 0.594 0.239
Zr 0.505 0.576 0.165
Tb has 12 or 13 neighbours at 3.03–3.70 Å; Nd has 12 neighbours at 3.05–3.70 Å; Zr has 11 to 14 neighbours at 2.85–3.52 Å.
Volume 27.02 Å³/atom. Energy +17.8 meV/atom.

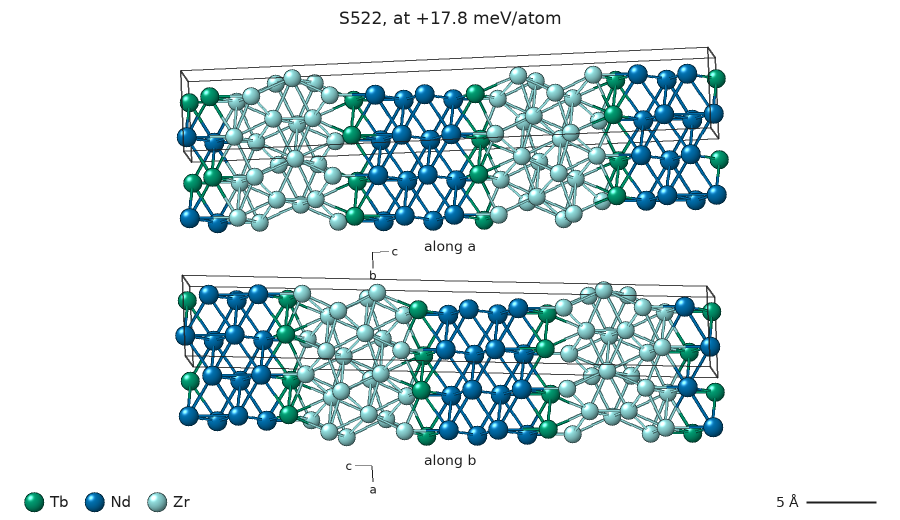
S522, at +17.8 meV/atom, seen along a (above) and along b (below), with its conventional cell outlined.

S2318, with 12 atoms in the cell that was calculated:
Pm; a 3.263, b 5.138, c 19.207, α 90.0, β 94.9, γ 90.0
Tb 1a 0.766 0.000 0.744
Tb 1b 0.000 0.500 0.208
Nd 1a 0.863 0.000 0.934
Nd 1b 0.314 0.500 0.839
Nd 1b 0.409 0.500 0.025
Nd 1a 0.456 0.000 0.120
Zr 1b 0.653 0.500 0.518
Zr 1b 0.227 0.500 0.666
Zr 1a 0.544 0.000 0.297
Zr 1b 0.078 0.500 0.368
Zr 1a 0.189 0.000 0.591
Zr 1a 0.115 0.000 0.442
Tb has 13 neighbours at 3.05–3.86 Å; Nd has 11 to 13 neighbours at 3.15–3.92 Å; Zr has 11 to 14 neighbours at 2.86–3.49 Å.
Volume 26.74 Å³/atom. Energy +34.6 meV/atom.

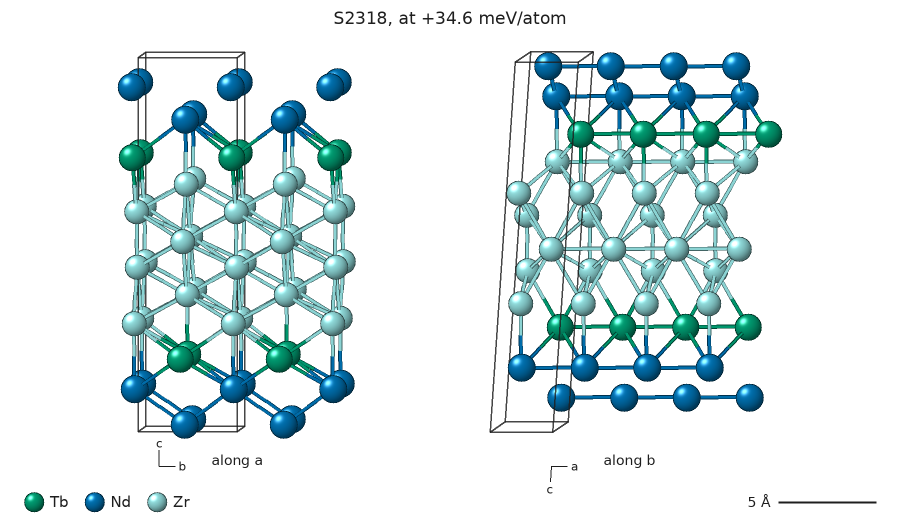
S2318, at +34.6 meV/atom, seen along a (left) and along b (right), with its conventional cell outlined.

S2427, with 12 atoms in the cell that was calculated:
P4mm; a 3.318, b 3.318, c 29.326, α 90.0, β 90.0, γ 90.0
Tb 1a 0.000 0.000 0.755
Tb 1b 0.500 0.500 0.324
Nd 1b 0.500 0.500 0.659
Nd 1a 0.000 0.000 0.233
Nd 1b 0.500 0.500 0.138
Nd 1a 0.000 0.000 0.418
Zr 1a 0.000 0.000 0.574
Zr 1b 0.500 0.500 0.981
Zr 1a 0.000 0.000 0.908
Zr 1b 0.500 0.500 0.503
Zr 1b 0.500 0.500 0.835
Zr 1a 0.000 0.000 0.054
Tb has 12 neighbours at 3.32–3.66 Å; Nd has 12 neighbours at 3.32–3.66 Å; Zr has 12 neighbours at 3.15–3.42 Å.
Volume 26.91 Å³/atom. Energy +36.2 meV/atom.

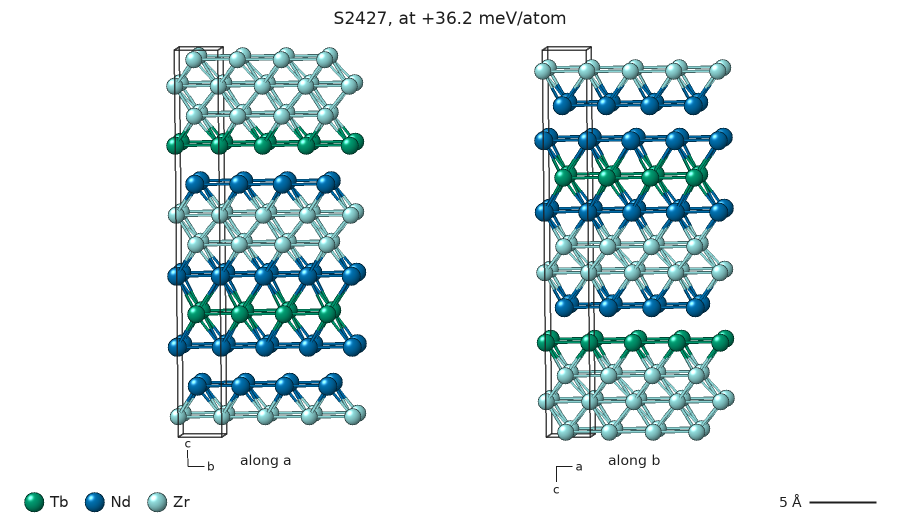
S2427, at +36.2 meV/atom, seen along a (left) and along b (right), with its conventional cell outlined.

S2888, with 12 atoms in the cell that was calculated:
Pmm2; a 3.487, b 7.379, c 12.852, α 90.0, β 90.0, γ 90.0
Tb 1a 0.000 0.000 0.373
Tb 1b 0.000 0.500 0.352
Nd 2h 0.500 0.252 0.559
Nd 1a 0.000 0.000 0.766
Nd 1b 0.000 0.500 0.748
Zr 1a 0.000 0.000 0.036
Zr 2h 0.500 0.211 0.196
Zr 2h 0.500 0.289 0.929
Zr 1b 0.000 0.500 0.090
Tb has 12 or 13 neighbours at 3.27–3.70 Å; Nd has 12 or 13 neighbours at 3.30–3.72 Å; Zr has 11 or 12 neighbours at 3.07–3.49 Å.
Volume 27.56 Å³/atom. Energy +42.0 meV/atom.

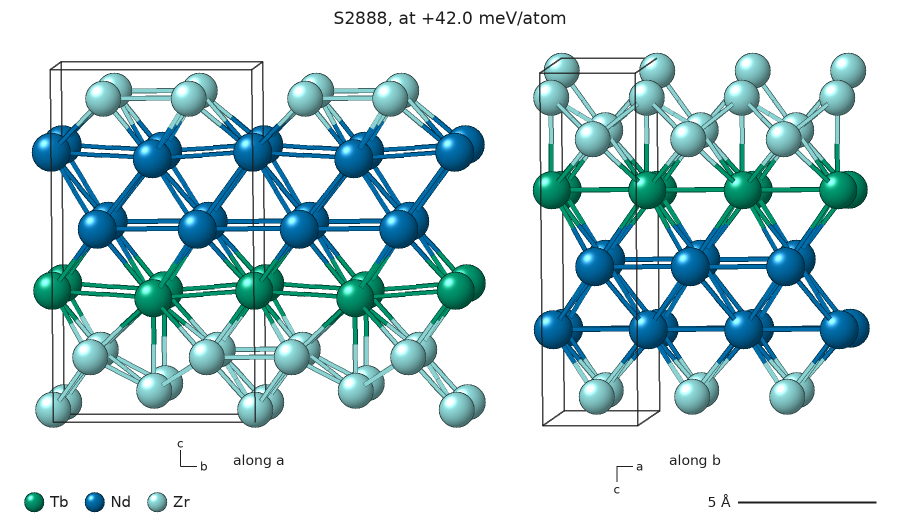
S2888, at +42.0 meV/atom, seen along a (left) and along b (right), with its conventional cell outlined.

The lowest state's formation energy from the elements is 0.047 eV per atom. It lies at +46.6 meV/atom against the lowest mixture of the competing phases that were tried. At 0 K in this potential, TbNd2Zr3 is unstable against decomposition into Tb, Zr and Nd. In this potential, at 100, 200, 300, 450, 600, 750 and 900 K TbNd2Zr3 is unstable, and would split into Nd, Tb and Zr.
